# Raman spectrum: CeCr2AgO8, polymorph S1

The nominal charges in CeCr2AgO8 are Ce +3, Cr +6, Ag +1 and O -2.

## The Raman tensors

A vibration scatters light if it changes the polarisability. The modes are from r²SCAN+rVV10 with a Hubbard U of 4.61 eV on Ce. Each allowed mode was frozen in, by 0.03 Å for the atom that moves most and in both senses, and ε∞ was calculated for both in HSE06, in our DFT code, on a mesh of 3×2×2 k-points. The slope of the polarisability is V/4π times that of ε∞, and was averaged over the symmetry. This took the place of third-order perturbation theory, which was used only without spin.

The log of the vibrations tells of the spins and the U.

Our DFT code returned these values of ε∞, as xx, yy, zz, yz, xz and xy, with the normal coordinate Q in Å √amu:

| cm⁻¹ | Symmetry | Q | At +Q | At −Q |
| --- | --- | --- | --- | --- |
| 50.6 | Ag | 0.4562 | 4.570723 4.238296 4.281143 -0.146712 0.162354 -0.131771 | 4.591577 4.247007 4.283735 -0.162822 0.159560 -0.139336 |
| 61.8 | Ag | 0.5035 | 4.584661 4.236505 4.278546 -0.157037 0.159786 -0.136268 | 4.576675 4.248084 4.285813 -0.152820 0.162160 -0.134296 |
| 78.7 | Ag | 0.6763 | 4.587503 4.222199 4.274727 -0.153006 0.157987 -0.130259 | 4.575969 4.264420 4.291490 -0.156936 0.164188 -0.140471 |
| 85.7 | Ag | 0.6246 | 4.571906 4.235973 4.269349 -0.153439 0.156256 -0.126662 | 4.590347 4.248837 4.295807 -0.156459 0.166277 -0.144695 |
| 92.8 | Ag | 0.6130 | 4.569387 4.234222 4.274325 -0.141350 0.144789 -0.138203 | 4.593726 4.252295 4.292233 -0.168307 0.178367 -0.133197 |
| 108.1 | Ag | 0.3693 | 4.594439 4.239890 4.278634 -0.153942 0.162881 -0.134801 | 4.568397 4.245962 4.286914 -0.155916 0.159482 -0.136229 |
| 131.8 | Ag | 0.5041 | 4.570045 4.238855 4.281285 -0.157801 0.165620 -0.142041 | 4.595317 4.248245 4.285824 -0.151987 0.157676 -0.129292 |
| 139.6 | Ag | 0.3321 | 4.591441 4.251863 4.278120 -0.160680 0.163185 -0.132947 | 4.572135 4.234760 4.287713 -0.148977 0.158867 -0.137607 |
| 142.0 | Ag | 0.4202 | 4.572296 4.251357 4.271619 -0.148652 0.162629 -0.130676 | 4.592779 4.235656 4.295746 -0.161030 0.160409 -0.140335 |
| 147.0 | Ag | 0.3250 | 4.584464 4.252520 4.285138 -0.153356 0.171434 -0.134752 | 4.579079 4.234847 4.281590 -0.156069 0.151644 -0.136143 |
| 163.9 | Ag | 0.3798 | 4.587518 4.243391 4.281739 -0.155912 0.166331 -0.139214 | 4.575398 4.242795 4.284534 -0.153727 0.156104 -0.131356 |
| 170.6 | Ag | 0.4330 | 4.592424 4.234783 4.287741 -0.159489 0.157292 -0.135429 | 4.573296 4.252098 4.280667 -0.150021 0.162981 -0.135715 |
| 182.2 | Ag | 0.3675 | 4.563332 4.223994 4.266156 -0.156737 0.157544 -0.137821 | 4.601749 4.263266 4.300156 -0.152530 0.166065 -0.132262 |
| 197.4 | Ag | 0.3885 | 4.575370 4.239297 4.272058 -0.155040 0.156085 -0.127081 | 4.589055 4.247108 4.295168 -0.154762 0.166035 -0.143573 |
| 204.0 | Ag | 0.3885 | 4.590572 4.252046 4.282854 -0.163290 0.171591 -0.132662 | 4.574454 4.235901 4.285375 -0.146580 0.151003 -0.137974 |
| 213.1 | Ag | 0.3763 | 4.594881 4.243293 4.300379 -0.149665 0.162249 -0.126937 | 4.568898 4.244503 4.267681 -0.160626 0.161020 -0.144172 |
| 224.6 | Ag | 0.3440 | 4.580432 4.250963 4.282831 -0.152971 0.162332 -0.143895 | 4.584609 4.236406 4.284589 -0.156461 0.160507 -0.127630 |
| 231.6 | Ag | 0.3820 | 4.600889 4.224906 4.275732 -0.154233 0.158230 -0.130221 | 4.565135 4.266809 4.291718 -0.156038 0.163942 -0.141266 |
| 341.2 | Ag | 0.3377 | 4.550913 4.307348 4.262656 -0.165847 0.144211 -0.141141 | 4.616461 4.184357 4.306852 -0.144092 0.178576 -0.129404 |
| 344.3 | Ag | 0.2597 | 4.596690 4.220075 4.312202 -0.152133 0.153632 -0.134577 | 4.567288 4.267746 4.255629 -0.157434 0.169047 -0.136353 |
| 354.0 | Ag | 0.2796 | 4.600092 4.232523 4.281494 -0.144602 0.119845 -0.139232 | 4.567050 4.255343 4.287028 -0.165358 0.201755 -0.132086 |
| 370.4 | Ag | 0.2977 | 4.562994 4.253570 4.279156 -0.148120 0.143529 -0.123858 | 4.603472 4.235879 4.290030 -0.161995 0.180228 -0.146932 |
| 381.7 | Ag | 0.4121 | 4.638171 4.235900 4.311452 -0.133177 0.194567 -0.136623 | 4.534578 4.257489 4.264765 -0.176273 0.130733 -0.133261 |
| 394.7 | Ag | 0.3908 | 4.572279 4.221998 4.245533 -0.149157 0.119523 -0.125703 | 4.600094 4.273305 4.329132 -0.162775 0.207011 -0.146486 |
| 401.8 | Ag | 0.3950 | 4.622015 4.264605 4.301276 -0.148801 0.181578 -0.144946 | 4.549419 4.228339 4.271809 -0.161165 0.142864 -0.126721 |
| 405.1 | Ag | 0.3434 | 4.580844 4.227313 4.306202 -0.166921 0.168145 -0.142092 | 4.587341 4.263064 4.264609 -0.143237 0.155734 -0.129178 |
| 445.9 | Ag | 0.3099 | 4.594016 4.230989 4.256921 -0.171193 0.169497 -0.123425 | 4.574420 4.259070 4.314659 -0.137823 0.154828 -0.148499 |
| 465.9 | Ag | 0.2723 | 4.588055 4.225039 4.272303 -0.184044 0.138176 -0.139725 | 4.583230 4.266148 4.300657 -0.126161 0.183212 -0.130731 |
| 859.3 | Ag | 0.2998 | 4.576882 4.252405 4.294519 -0.146871 0.158582 -0.114199 | 4.587926 4.236620 4.274867 -0.161569 0.162123 -0.155656 |
| 866.4 | Ag | 0.2496 | 4.661830 4.295759 4.307477 -0.157156 0.171865 -0.122323 | 4.512396 4.200254 4.261377 -0.153734 0.150250 -0.147297 |
| 880.5 | Ag | 0.3253 | 4.713651 4.399615 4.392561 -0.158346 0.187226 -0.152518 | 4.469275 4.106896 4.185191 -0.153948 0.134083 -0.119637 |
| 887.3 | Ag | 0.2499 | 4.571680 4.233744 4.264081 -0.148520 0.158947 -0.162504 | 4.595988 4.258424 4.304285 -0.160299 0.163895 -0.109363 |
| 906.3 | Ag | 0.3213 | 4.525741 4.206491 4.215065 -0.118581 0.135804 -0.129347 | 4.646566 4.285939 4.364457 -0.194094 0.190285 -0.143578 |
| 915.7 | Ag | 0.2366 | 4.660127 4.308384 4.374461 -0.133097 0.176610 -0.148675 | 4.513130 4.185067 4.199446 -0.175545 0.148855 -0.125214 |
| 921.4 | Ag | 0.2696 | 4.551901 4.244166 4.272711 -0.168504 0.163031 -0.144240 | 4.614199 4.243698 4.299977 -0.141756 0.161758 -0.127859 |
| 948.6 | Ag | 0.2985 | 4.535745 4.220798 4.257306 -0.136565 0.191501 -0.145678 | 4.637172 4.268008 4.316334 -0.176371 0.126265 -0.125239 |

The mean of a mode's two senses misses the relaxed cell's ε∞ by up to 0.050, mostly because these runs sample the k-points differently. What the two senses share cancels in their difference.

So the Raman tensors, in Å²/√amu, are as follows, with one for each partner of a degenerate mode.

| cm⁻¹ | Symmetry | xx | yy | zz | yz | xz | xy |
| --- | --- | --- | --- | --- | --- | --- | --- |
| 50.6 | Ag | -0.584 | -0.244 | -0.073 | 0.451 | 0.078 | 0.212 |
| 61.8 | Ag | 0.202 | -0.294 | -0.184 | -0.107 | -0.060 | -0.050 |
| 78.7 | Ag | 0.218 | -0.797 | -0.316 | 0.074 | -0.117 | 0.193 |
| 85.7 | Ag | -0.377 | -0.263 | -0.541 | 0.062 | -0.205 | 0.369 |
| 92.8 | Ag | -0.507 | -0.376 | -0.373 | 0.561 | -0.699 | -0.104 |
| 108.1 | Ag | 0.900 | -0.210 | -0.286 | 0.068 | 0.118 | 0.049 |
| 131.8 | Ag | -0.640 | -0.238 | -0.115 | -0.147 | 0.201 | -0.323 |
| 139.6 | Ag | 0.742 | 0.657 | -0.369 | -0.450 | 0.166 | 0.179 |
| 142.0 | Ag | -0.622 | 0.477 | -0.733 | 0.376 | 0.067 | 0.293 |
| 147.0 | Ag | 0.212 | 0.694 | 0.139 | 0.107 | 0.777 | 0.055 |
| 163.9 | Ag | 0.407 | 0.020 | -0.094 | -0.073 | 0.344 | -0.264 |
| 170.6 | Ag | 0.564 | -0.511 | 0.209 | -0.279 | -0.168 | 0.009 |
| 182.2 | Ag | -1.335 | -1.364 | -1.181 | -0.146 | -0.296 | -0.193 |
| 197.4 | Ag | -0.450 | -0.257 | -0.759 | -0.009 | -0.327 | 0.542 |
| 204.0 | Ag | 0.530 | 0.530 | -0.083 | -0.549 | 0.676 | 0.175 |
| 213.1 | Ag | 0.881 | -0.041 | 1.109 | 0.372 | 0.042 | 0.585 |
| 224.6 | Ag | -0.155 | 0.540 | -0.065 | 0.130 | 0.068 | -0.604 |
| 231.6 | Ag | 1.195 | -1.400 | -0.534 | 0.060 | -0.191 | 0.369 |
| 341.2 | Ag | -2.477 | 4.648 | -1.670 | -0.822 | -1.299 | -0.444 |
| 344.3 | Ag | 1.445 | -2.343 | 2.780 | 0.261 | -0.757 | 0.087 |
| 354.0 | Ag | 1.508 | -1.042 | -0.253 | 0.948 | -3.739 | -0.326 |
| 370.4 | Ag | -1.735 | 0.758 | -0.466 | 0.595 | -1.574 | 0.989 |
| 381.7 | Ag | 3.209 | -0.669 | 1.446 | 1.335 | 1.977 | -0.104 |
| 394.7 | Ag | -0.909 | -1.676 | -2.731 | 0.445 | -2.858 | 0.679 |
| 401.8 | Ag | 2.346 | 1.172 | 0.952 | 0.400 | 1.251 | -0.589 |
| 405.1 | Ag | -0.242 | -1.329 | 1.546 | -0.881 | 0.461 | -0.480 |
| 445.9 | Ag | 0.807 | -1.157 | -2.378 | -1.375 | 0.604 | 1.033 |
| 465.9 | Ag | 0.226 | -1.927 | -1.329 | -2.713 | -2.111 | -0.422 |
| 859.3 | Ag | -0.470 | 0.672 | 0.837 | 0.626 | -0.151 | 1.765 |
| 866.4 | Ag | 7.642 | 4.884 | 2.358 | -0.175 | 1.106 | 1.277 |
| 880.5 | Ag | 9.589 | 11.486 | 8.137 | -0.174 | 2.085 | -1.293 |
| 887.3 | Ag | -1.242 | -1.261 | -2.054 | 0.602 | -0.253 | -2.715 |
| 906.3 | Ag | -4.801 | -3.157 | -5.936 | 2.998 | -2.164 | 0.559 |
| 915.7 | Ag | 7.930 | 6.652 | 9.441 | 2.290 | 1.497 | -1.265 |
| 921.4 | Ag | -2.950 | 0.022 | -1.291 | -1.266 | 0.060 | -0.776 |
| 948.6 | Ag | -4.337 | -2.019 | -2.524 | 1.702 | 2.790 | -0.874 |

## The lines of a powder

A powder sees only a tensor's mean a and its anisotropy γ, summed in squares over any partners. The activity, here for each primitive cell, is 45a² + 7γ², and the depolarisation ratio is 3γ²/(45a² + 4γ²), which is 0.75 unless the mode keeps the whole symmetry. For the strongest line, at 881 cm⁻¹ (Ag), a² = 94.8229 and γ² = 26.6113 Å⁴/amu, so 45a² + 7γ² = 4453.31. A line's area is the activity times (ν₀ − ν)⁴ (n + 1)/ν, where ν₀ is the laser's 18,797 cm⁻¹ and n is the mode's occupation, here 0.015 at 300 K. As the share of the light that is sent straight back, this line's is 963 × 10⁻⁹ per cm and steradian.

| cm⁻¹ | Symmetry | a² | γ² | Activity (Å⁴/amu) | Depolarisation | Area (strongest = 100) | Kinetic energy and motion |
| --- | --- | --- | --- | --- | --- | --- | --- |
| 50.6 | Ag | 0.0900 | 0.965 | 10.8 | 0.37 | 23.1 | Ag 93% |
| 61.8 | Ag | 0.0084 | 0.256 | 2.17 | 0.55 | 3.2 | Ag 77% |
| 78.7 | Ag | 0.0891 | 0.942 | 10.6 | 0.36 | 9.9 | Ce 55%, O 22% |
| 85.7 | Ag | 0.155 | 0.603 | 11.2 | 0.19 | 9.0 | Ag 34%, O 28%, Ce 21% |
| 92.8 | Ag | 0.175 | 2.46 | 25.1 | 0.42 | 17.4 | Ce 67%, O 16% |
| 108.1 | Ag | 0.0181 | 1.39 | 10.5 | 0.65 | 5.5 | O 54%, Ag 33% |
| 131.8 | Ag | 0.109 | 0.725 | 10.0 | 0.28 | 3.7 | O 43%, Ce 32%, Cr 17% |
| 139.6 | Ag | 0.118 | 1.93 | 18.8 | 0.44 | 6.3 | O 58%, Cr 31% |
| 142.0 | Ag | 0.0857 | 2.04 | 18.1 | 0.51 | 5.9 | O 68% |
| 147.0 | Ag | 0.121 | 2.13 | 20.4 | 0.46 | 6.3 | O 72%, Cr 16%; turns CrO₄ groups |
| 163.9 | Ag | 0.0124 | 0.787 | 6.07 | 0.64 | 1.6 | O 52%, Cr 44%; shifts CrO₄ groups |
| 170.6 | Ag | 0.0076 | 1.22 | 8.86 | 0.70 | 2.1 | O 52%, Cr 29%, Ce 17%; shifts CrO₄ groups |
| 182.2 | Ag | 1.67 | 0.468 | 78.5 | 0.02 | 16.8 | O 64%, Cr 25% |
| 197.4 | Ag | 0.239 | 1.39 | 20.5 | 0.26 | 3.8 | O 62%, Cr 19%, Ce 19% |
| 204.0 | Ag | 0.106 | 2.74 | 24.0 | 0.52 | 4.3 | O 60%, Ce 19%, Cr 19% |
| 213.1 | Ag | 0.422 | 2.56 | 36.9 | 0.26 | 6.1 | O 66%, Cr 20% |
| 224.6 | Ag | 0.0114 | 1.59 | 11.6 | 0.69 | 1.8 | O 88%; turns CrO₄ groups |
| 231.6 | Ag | 0.0608 | 5.76 | 43.1 | 0.67 | 6.2 | O 89%; turns CrO₄ groups |
| 341.2 | Ag | 0.0279 | 53.4 | 375 | 0.75 | 29.9 | O 99%; bends CrO₄ groups |
| 344.3 | Ag | 0.394 | 23.1 | 180 | 0.63 | 14.2 | O 95%; bends CrO₄ groups |
| 354.0 | Ag | 0.0051 | 50.1 | 351 | 0.75 | 26.5 | O 94%; bends CrO₄ groups |
| 370.4 | Ag | 0.231 | 16.1 | 123 | 0.65 | 8.7 | O 91%; bends CrO₄ groups |
| 381.7 | Ag | 1.77 | 28.4 | 278 | 0.44 | 18.9 | O 89%; bends CrO₄ groups |
| 394.7 | Ag | 3.14 | 29.0 | 344 | 0.34 | 22.3 | O 86%; bends CrO₄ groups |
| 401.8 | Ag | 2.22 | 7.90 | 155 | 0.18 | 9.8 | O 85%; bends CrO₄ groups |
| 405.1 | Ag | 0.0001 | 9.98 | 69.9 | 0.75 | 4.4 | O 90%; bends CrO₄ groups |
| 445.9 | Ag | 0.827 | 17.7 | 161 | 0.49 | 8.8 | O 85%; bends CrO₄ groups |
| 465.9 | Ag | 1.02 | 39.7 | 324 | 0.58 | 16.6 | O 84%, Cr 15%; bends CrO₄ groups |
| 859.3 | Ag | 0.120 | 12.1 | 90.2 | 0.67 | 2.1 | O 65%, Cr 35%; stretches Cr–O out of phase |
| 866.4 | Ag | 24.6 | 29.6 | 1315 | 0.07 | 30.1 | O 82%, Cr 18%; stretches Cr–O |
| 880.5 | Ag | 94.8 | 26.6 | 4453 | 0.02 | 100.0 | O 82%, Cr 18%; stretches Cr–O |
| 887.3 | Ag | 2.31 | 24.0 | 272 | 0.36 | 6.1 | O 72%, Cr 28%; stretches Cr–O out of phase |
| 906.3 | Ag | 21.4 | 47.8 | 1300 | 0.12 | 28.1 | O 74%, Cr 26%; stretches Cr–O out of phase |
| 915.7 | Ag | 64.1 | 33.1 | 3117 | 0.03 | 66.6 | O 81%, Cr 19%; stretches Cr–O |
| 921.4 | Ag | 1.98 | 13.3 | 182 | 0.28 | 3.9 | O 70%, Cr 30%; stretches Cr–O out of phase |
| 948.6 | Ag | 8.76 | 38.8 | 666 | 0.21 | 13.6 | O 70%, Cr 30%; stretches Cr–O out of phase |

The Raman tensors are static ones, which hold for a laser well below the crystal's electronic transitions. On its k-mesh, r²SCAN+rVV10+U gives a gap of 1.55 eV and a smallest direct gap of 1.59 eV. The HSE06 run for the field gives a gap of 1.96 eV on its own mesh. The laser's 2.33 eV is above every gap calculated here, so the crystal is likely to absorb the light and scatter it resonantly.

These gaps are only a guide to where absorption starts, since semilocal functionals tend to make gaps too small, a k-mesh can miss the band edges, and excitons are left out. The modes' frequencies and symmetries don't depend on the laser, but the strengths are those of scattering far from resonance, and a spectrum measured with this laser may have different ones.

A band gap doesn't give the energies of any transitions within the f shell of Ce, which can lie below it. One near the laser's energy could change the lines' strengths.

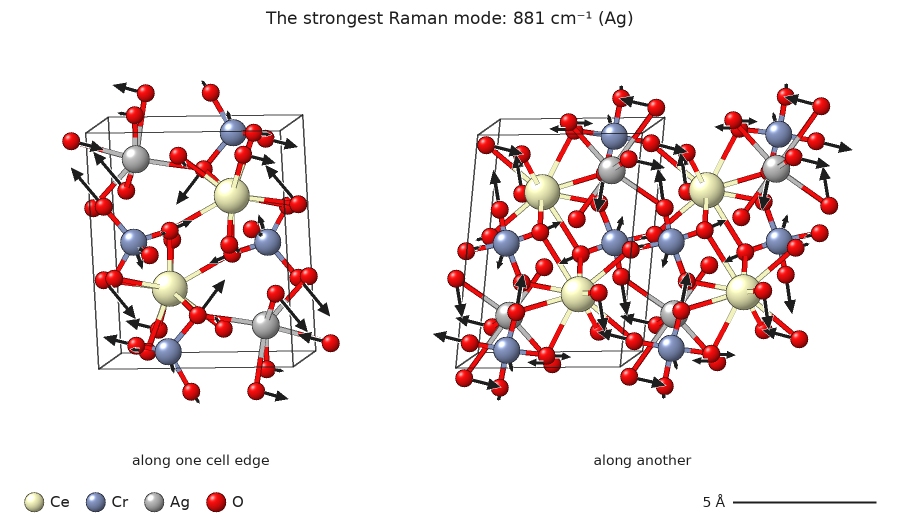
The strongest Raman mode of polymorph S1 of CeCr2AgO8, at 881 cm⁻¹ (Ag). Its kinetic energy and motion: O 82%, Cr 18%; stretches Cr–O. The arrows give the atoms' displacements, much enlarged and seen along two edges of the cell. Those under 15% of the largest are left out.

With each line a Lorentzian of 6 cm⁻¹, an assumed width, the spectrum's peaks are as follows, in % of the tallest.

| cm⁻¹ | Height |
| --- | --- |
| 51 | 22.9 |
| 62 | 5.3 |
| 79 | 12.3 |
| 86 | 13.2 |
| 93 | 19.1 |
| 108 | 6.6 |
| 132 | 5.6 |
| 141 | 12.2 |
| 146 | 9.3 |
| 164 | 2.9 |
| 171 | 3.8 |
| 182 | 17.0 |
| 198 | 5.5 |
| 204 | 5.9 |
| 213 | 7.0 |
| 225 | 3.4 |
| 232 | 6.7 |
| 342 | 37.6 |
| 354 | 29.1 |
| 370 | 11.5 |
| 382 | 20.8 |
| 395 | 24.7 |
| 402 | 15.4 |
| 446 | 9.1 |
| 466 | 16.4 |
| 866 | 34.2 |
| 880 | 100.0 |
| 906 | 35.2 |
| 916 | 68.8 |
| 948 | 14.1 |

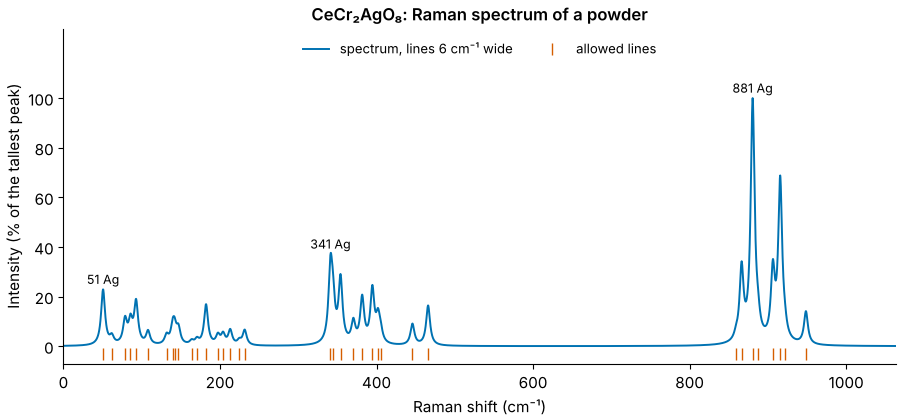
The Stokes Raman spectrum of a powder of polymorph S1 of CeCr2AgO8, for a laser at 532 nm and 300 K, with resonance left out, with an assumed width of 6 cm⁻¹. The ticks mark every real line that symmetry allows.

## Error bars

Strong modes were repeated from a mesh of 4×3×3, which returned:

| cm⁻¹ | Symmetry | Q | At +Q | At −Q |
| --- | --- | --- | --- | --- |
| 880.5 | Ag | 0.3253 | 4.736931 4.459159 4.411497 -0.166015 0.184079 -0.159105 | 4.488131 4.148459 4.199941 -0.159688 0.130769 -0.125514 |
| 341.2 | Ag | 0.3377 | 4.571790 4.359435 4.279276 -0.172897 0.140797 -0.147434 | 4.637334 4.231326 4.323547 -0.150237 0.175503 -0.135614 |

For the mode at 881 cm⁻¹ (Ag), the tensor above, which is averaged over the symmetry, has a summed square of 302.2 Å⁴/amu. Times (8πQ/V)², with V = 320.82 Å³, that is 0.1963 for the change in ε∞. The repeat gives 0.2112, which differs by 8%, rounded up. For the mode at 341 cm⁻¹ (Ag), the tensor above, which is averaged over the symmetry, has a summed square of 35.65 Å⁴/amu. Times (8πQ/V)², with V = 320.82 Å³, that is 0.02496 for the change in ε∞. The repeat gives 0.02638, which differs by 6%, rounded up. The areas are uncertain by about as much.

The error bars are numerical, and rounded up. They leave out the functional's own error, which is usually the larger, and all effects of temperature.

```
Our DFT code, HSE06 with spin, ε∞ of a frozen mode: 24 atoms (P-1 at rest), 3×2×2 k-points, 500 eV, 4.0 min (median of 72 runs) on one NVIDIA H100 GPU
Our DFT code, HSE06 with spin, ε∞ of a frozen mode, from a finer mesh: 24 atoms (P-1 at rest), 4×3×3 k-points, 500 eV, 10.6 min (median of 4 runs) on one NVIDIA H100 GPU
```

## Limits

The polarisability is the static one. Widths are assumed, and overtones and longitudinal lines are left out.
